# Photoelasticity: CsNa5O3, polymorph S1

The nominal charges in CsNa5O3 are Cs +1, Na +1 and O -2.

The modes are from r²SCAN+rVV10, and the response to a field from r²SCAN, in our DFT code.

A strain changes the refractive indices. The photoelastic tensor p is the slope of the inverse of ε∞ against the strain.

The relaxed cell was strained in each of the six ways, in both senses, with the atoms held at their fractional places. The stress in GPa, positive in tension, and the forces in eV/Å are from r²SCAN+rVV10 on a mesh of 7×7×2 k-points. ε∞ is from r²SCAN on a mesh of 5×5×1. Shears are engineering strains, and tensors are listed as xx, yy, zz, yz, xz and xy. Our DFT code returned:

```
strain xx +1%
stress 0.8989 0.2614 0.2515 0.0000 0.0000 0.0000
ε∞ 3.220031 3.201862 3.104681 0.000000 0.000000 0.000000
O1 0.00000 0.00000 0.00016
O2 0.00000 0.00000 -0.00016
O3 0.00000 0.00000 0.00586
O4 0.00000 0.00000 -0.00415
O5 0.00000 0.00000 0.00415
O6 0.00000 0.00000 -0.00586
Na1 0.00000 0.00000 0.01084
Na2 0.00000 0.00000 -0.01084
Na3 0.00000 0.00000 -0.01063
Na4 0.00000 0.00000 0.01063
Na5 0.00000 0.00000 -0.01083
Na6 0.00000 0.00000 -0.01005
Na7 0.00000 0.00000 -0.00210
Na8 0.00000 0.00000 0.01083
Na9 0.00000 0.00000 0.00210
Na10 0.00000 0.00000 0.01005
Cs1 0.00000 0.00000 0.01964
Cs2 0.00000 0.00000 -0.01964

strain xx -1%
stress -0.9630 -0.2723 -0.2803 0.0000 0.0000 0.0000
ε∞ 3.202229 3.220356 3.089154 0.000000 0.000000 0.000000
O1 0.00000 0.00000 0.00003
O2 0.00000 0.00000 -0.00003
O3 0.00000 0.00000 -0.00741
O4 0.00000 0.00000 0.00394
O5 0.00000 0.00000 -0.00394
O6 0.00000 0.00000 0.00741
Na1 0.00000 0.00000 -0.01341
Na2 0.00000 0.00000 0.01341
Na3 0.00000 0.00000 0.01338
Na4 0.00000 0.00000 -0.01338
Na5 0.00000 0.00000 0.01374
Na6 0.00000 0.00000 0.01348
Na7 0.00000 0.00000 -0.00024
Na8 0.00000 0.00000 -0.01374
Na9 0.00000 0.00000 0.00024
Na10 0.00000 0.00000 -0.01348
Cs1 0.00000 0.00000 -0.02064
Cs2 0.00000 0.00000 0.02064

strain yy +1%
stress 0.2614 0.8989 0.2515 0.0000 0.0000 0.0000
ε∞ 3.201862 3.220031 3.104681 0.000000 0.000000 0.000000
O1 0.00000 0.00000 0.00016
O2 0.00000 0.00000 -0.00016
O3 0.00000 0.00000 0.00586
O4 0.00000 0.00000 -0.00415
O5 0.00000 0.00000 0.00415
O6 0.00000 0.00000 -0.00586
Na1 0.00000 0.00000 -0.01083
Na2 0.00000 0.00000 0.01083
Na3 0.00000 0.00000 0.01063
Na4 0.00000 0.00000 -0.01063
Na5 0.00000 0.00000 0.01084
Na6 0.00000 0.00000 -0.00210
Na7 0.00000 0.00000 -0.01005
Na8 0.00000 0.00000 -0.01084
Na9 0.00000 0.00000 0.01005
Na10 0.00000 0.00000 0.00210
Cs1 0.00000 0.00000 0.01964
Cs2 0.00000 0.00000 -0.01964

strain yy -1%
stress -0.2723 -0.9630 -0.2803 0.0000 0.0000 0.0000
ε∞ 3.220356 3.202229 3.089154 0.000000 0.000000 0.000000
O1 0.00000 0.00000 0.00003
O2 0.00000 0.00000 -0.00003
O3 0.00000 0.00000 -0.00741
O4 0.00000 0.00000 0.00394
O5 0.00000 0.00000 -0.00394
O6 0.00000 0.00000 0.00741
Na1 0.00000 0.00000 0.01374
Na2 0.00000 0.00000 -0.01374
Na3 0.00000 0.00000 -0.01338
Na4 0.00000 0.00000 0.01338
Na5 0.00000 0.00000 -0.01341
Na6 0.00000 0.00000 -0.00024
Na7 0.00000 0.00000 0.01348
Na8 0.00000 0.00000 0.01341
Na9 0.00000 0.00000 -0.01348
Na10 0.00000 0.00000 0.00024
Cs1 0.00000 0.00000 -0.02064
Cs2 0.00000 0.00000 0.02064

strain zz +1%
stress 0.2545 0.2545 0.8523 0.0000 0.0000 0.0000
ε∞ 3.218886 3.218886 3.096408 0.000000 0.000000 0.000000
O1 0.00000 0.00000 -0.00004
O2 0.00000 0.00000 0.00004
O3 0.00000 0.00000 0.02867
O4 0.00000 0.00000 0.00345
O5 0.00000 0.00000 -0.00345
O6 0.00000 0.00000 -0.02867
Na1 0.00000 0.00000 0.00022
Na2 0.00000 0.00000 -0.00022
Na3 0.00000 0.00000 0.00000
Na4 0.00000 0.00000 0.00000
Na5 0.00000 0.00000 0.00022
Na6 0.00000 0.00000 0.01027
Na7 0.00000 0.00000 0.01027
Na8 0.00000 0.00000 -0.00022
Na9 0.00000 0.00000 -0.01027
Na10 0.00000 0.00000 -0.01027
Cs1 0.00000 0.00000 0.04467
Cs2 0.00000 0.00000 -0.04467

strain zz -1%
stress -0.2769 -0.2769 -0.8761 0.0000 0.0000 0.0000
ε∞ 3.203193 3.203193 3.097865 0.000000 0.000000 0.000000
O1 0.00000 0.00000 0.00024
O2 0.00000 0.00000 -0.00024
O3 0.00000 0.00000 -0.02920
O4 0.00000 0.00000 -0.00388
O5 0.00000 0.00000 0.00388
O6 0.00000 0.00000 0.02920
Na1 0.00000 0.00000 -0.00002
Na2 0.00000 0.00000 0.00002
Na3 0.00000 0.00000 0.00000
Na4 0.00000 0.00000 0.00000
Na5 0.00000 0.00000 -0.00002
Na6 0.00000 0.00000 -0.01027
Na7 0.00000 0.00000 -0.01027
Na8 0.00000 0.00000 0.00002
Na9 0.00000 0.00000 0.01027
Na10 0.00000 0.00000 0.01027
Cs1 0.00000 0.00000 -0.04489
Cs2 0.00000 0.00000 0.04489

strain yz +2%
stress -0.0050 -0.0351 -0.0272 0.5897 0.0000 0.0000
ε∞ 3.211117 3.209598 3.095919 0.007105 0.000000 0.000000
O1 0.00000 0.00010 0.00009
O2 0.00000 -0.00010 -0.00009
O3 0.00000 0.07102 -0.00204
O4 0.00000 -0.00883 -0.00004
O5 0.00000 0.00883 0.00004
O6 0.00000 -0.07102 0.00204
Na1 0.00000 -0.02363 0.00313
Na2 0.00000 0.02363 -0.00313
Na3 0.00000 0.02401 -0.00299
Na4 0.00000 -0.02401 0.00299
Na5 0.00000 0.02444 -0.00291
Na6 0.00000 -0.00326 -0.00138
Na7 0.00000 -0.02399 0.00274
Na8 0.00000 -0.02444 0.00291
Na9 0.00000 0.02399 -0.00274
Na10 0.00000 0.00326 0.00138
Cs1 0.00000 -0.00010 -0.00033
Cs2 0.00000 0.00010 0.00033

strain yz -2%
stress -0.0050 -0.0351 -0.0272 -0.5897 0.0000 0.0000
ε∞ 3.211117 3.209598 3.095919 -0.007105 0.000000 0.000000
O1 0.00000 -0.00010 0.00009
O2 0.00000 0.00010 -0.00009
O3 0.00000 -0.07102 -0.00204
O4 0.00000 0.00883 -0.00004
O5 0.00000 -0.00883 0.00004
O6 0.00000 0.07102 0.00204
Na1 0.00000 0.02363 0.00313
Na2 0.00000 -0.02363 -0.00313
Na3 0.00000 -0.02401 -0.00299
Na4 0.00000 0.02401 0.00299
Na5 0.00000 -0.02444 -0.00291
Na6 0.00000 0.00326 -0.00138
Na7 0.00000 0.02399 0.00273
Na8 0.00000 0.02444 0.00291
Na9 0.00000 -0.02399 -0.00273
Na10 0.00000 -0.00326 0.00138
Cs1 0.00000 0.00010 -0.00033
Cs2 0.00000 -0.00010 0.00033

strain xz +2%
stress -0.0351 -0.0050 -0.0272 0.0000 0.5897 0.0000
ε∞ 3.209598 3.211117 3.095919 0.000000 0.007105 0.000000
O1 0.00010 0.00000 0.00009
O2 -0.00010 0.00000 -0.00009
O3 0.07102 0.00000 -0.00204
O4 -0.00883 0.00000 -0.00004
O5 0.00883 0.00000 0.00004
O6 -0.07102 0.00000 0.00204
Na1 0.02444 0.00000 -0.00291
Na2 -0.02444 0.00000 0.00291
Na3 -0.02401 0.00000 0.00299
Na4 0.02401 0.00000 -0.00299
Na5 -0.02363 0.00000 0.00313
Na6 -0.02399 0.00000 0.00273
Na7 -0.00326 0.00000 -0.00138
Na8 0.02363 0.00000 -0.00313
Na9 0.00326 0.00000 0.00138
Na10 0.02399 0.00000 -0.00273
Cs1 -0.00010 0.00000 -0.00033
Cs2 0.00010 0.00000 0.00033

strain xz -2%
stress -0.0351 -0.0050 -0.0272 0.0000 -0.5897 0.0000
ε∞ 3.209598 3.211117 3.095919 0.000000 -0.007105 0.000000
O1 -0.00010 0.00000 0.00009
O2 0.00010 0.00000 -0.00009
O3 -0.07102 0.00000 -0.00204
O4 0.00883 0.00000 -0.00004
O5 -0.00883 0.00000 0.00004
O6 0.07102 0.00000 0.00204
Na1 -0.02444 0.00000 -0.00291
Na2 0.02444 0.00000 0.00291
Na3 0.02401 0.00000 0.00299
Na4 -0.02401 0.00000 -0.00299
Na5 0.02363 0.00000 0.00313
Na6 0.02399 0.00000 0.00273
Na7 0.00326 0.00000 -0.00138
Na8 -0.02363 0.00000 -0.00313
Na9 -0.00326 0.00000 0.00138
Na10 -0.02399 0.00000 -0.00273
Cs1 0.00010 0.00000 -0.00033
Cs2 -0.00010 0.00000 0.00033

strain xy +2%
stress -0.0004 -0.0004 -0.0139 0.0000 0.0000 0.6643
ε∞ 3.209784 3.209784 3.096457 0.000000 0.000000 -0.018784
O1 0.00000 0.00000 0.00009
O2 0.00000 0.00000 -0.00009
O3 0.00000 0.00000 0.00178
O4 0.00000 0.00000 -0.00013
O5 0.00000 0.00000 0.00013
O6 0.00000 0.00000 -0.00178
Na1 0.00000 0.00000 0.00012
Na2 0.00000 0.00000 -0.00012
Na3 0.00000 0.00000 0.00000
Na4 0.00000 0.00000 0.00000
Na5 0.00000 0.00000 0.00012
Na6 0.00000 0.00000 -0.00021
Na7 0.00000 0.00000 -0.00021
Na8 0.00000 0.00000 -0.00012
Na9 0.00000 0.00000 0.00021
Na10 0.00000 0.00000 0.00021
Cs1 0.00000 0.00000 -0.00113
Cs2 0.00000 0.00000 0.00113

strain xy -2%
stress -0.0004 -0.0004 -0.0139 0.0000 0.0000 -0.6643
ε∞ 3.209784 3.209784 3.096457 0.000000 0.000000 0.018784
O1 0.00000 0.00000 0.00009
O2 0.00000 0.00000 -0.00009
O3 0.00000 0.00000 0.00178
O4 0.00000 0.00000 -0.00013
O5 0.00000 0.00000 0.00013
O6 0.00000 0.00000 -0.00178
Na1 0.00000 0.00000 0.00012
Na2 0.00000 0.00000 -0.00012
Na3 0.00000 0.00000 0.00000
Na4 0.00000 0.00000 0.00000
Na5 0.00000 0.00000 0.00012
Na6 0.00000 0.00000 -0.00020
Na7 0.00000 0.00000 -0.00020
Na8 0.00000 0.00000 -0.00012
Na9 0.00000 0.00000 0.00020
Na10 0.00000 0.00000 0.00020
Cs1 0.00000 0.00000 -0.00113
Cs2 0.00000 0.00000 0.00113
```

For the strain xx, ε∞ xx has the slope (3.220031 − 3.202229)/0.02 = 0.8901. The slope of the inverse is −ε∞⁻¹ (slope) ε∞⁻¹. Here and for the indices, ε∞ is the unstrained one of the permittivity's run, from a mesh of 5×5×1, whose xx, yy, zz, yz, xz and xy are 3.2162, 3.2162, 3.1043, 0.0000, 0.0000, 0.0000. With the light's pairs xx, yy, zz, yz, xz and xy as rows and the strains as columns, and averaged over the symmetry, p with the atoms held is:

```
-0.086   0.089  -0.076   0.000   0.000   0.000
 0.089  -0.086  -0.076   0.000   0.000   0.000
-0.081  -0.081   0.008   0.000   0.000   0.000
 0.000   0.000   0.000  -0.036   0.000   0.000
 0.000   0.000   0.000   0.000  -0.036   0.000
 0.000   0.000   0.000   0.000   0.000   0.091
```

The strain's forces shift the atoms by the inverse of the force constants times those forces, and the Raman tensors turn the shifts into a further change of ε∞, 4π/V times their product. That adds:

```
 0.016  -0.003   0.024   0.000   0.000   0.000
-0.003   0.016   0.024   0.000   0.000   0.000
 0.014   0.014   0.043   0.000   0.000   0.000
 0.000   0.000   0.000   0.072   0.000   0.000
 0.000   0.000   0.000   0.000   0.072   0.000
 0.000   0.000   0.000   0.000   0.000   0.000
```

So the whole tensor is:

```
-0.070   0.087  -0.051   0.000   0.000   0.000
 0.087  -0.070  -0.051   0.000   0.000   0.000
-0.067  -0.067   0.050   0.000   0.000   0.000
 0.000   0.000   0.000   0.037   0.000   0.000
 0.000   0.000   0.000   0.000   0.037   0.000
 0.000   0.000   0.000   0.000   0.000   0.091
```

The strain xy was repeated from a mesh of 7×7×2, which returned these values of ε∞ for its two senses:

```
3.216772 3.216772 3.103814 0.000000 0.000000 -0.017738
3.216772 3.216772 3.103814 0.000000 0.000000 0.017738
```

Its largest entry is p₆₆ = 0.091. The entries with the atoms held miss the crystal's symmetry by up to 0.0000, the tests of the frequencies move the ions' part by up to 0.0009, and the Raman tensors' error by up to 0.0339. That repeat moves its column by up to 0.0051. In quadrature, and rounded up, that is ±0.035. The cutoff and the size of the strains weren't tested.

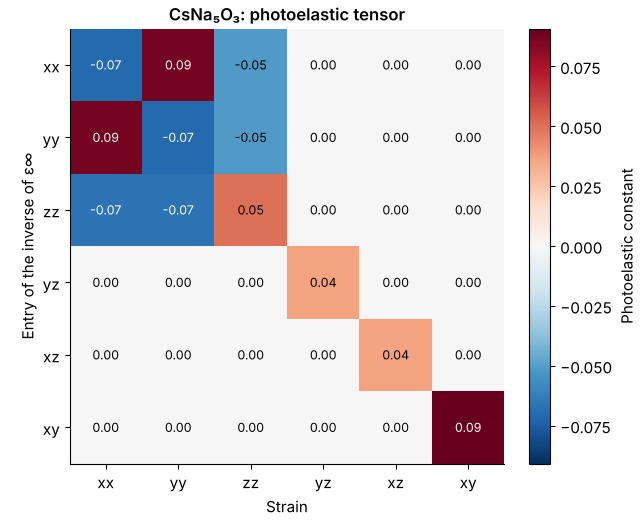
The photoelastic constants of polymorph S1 of CsNa5O3, with the atoms free: the change of each entry of the inverse of ε∞ for each strain.

The same stresses and forces give the elastic constants in GPa, with the atoms free:

```
90.3  26.2  20.9   0.0   0.0   0.0
26.2  90.3  20.9   0.0   0.0   0.0
20.9  20.9  46.6   0.0   0.0   0.0
 0.0   0.0   0.0  20.5   0.0   0.0
 0.0   0.0   0.0   0.0  20.5   0.0
 0.0   0.0   0.0   0.0   0.0  33.2
```

Their inverse gives the strains for a pressure of 1 GPa as -0.5641, -0.5641, -1.6393, 0.0000, 0.0000, 0.0000%. Through p, ε∞ then changes by -0.00776, -0.00776 and 0.00067 along x, y and z, and over 2n that is -0.00216, -0.00216 and 0.00019 in the index for each GPa.

Sound bends light in proportion to n⁶p²/ρv³. The density ρ is 3422 kg/m³, and the speed v of a compression along each axis, taken as √(C/ρ) with that axis's own constant, is 5137, 5137 and 3691 m/s. With the light's polarisation as rows and the sound's direction as columns, the figures in 10⁻¹⁵ s³/kg are:

```
0.35  0.54  0.51
0.54  0.35  0.51
0.29  0.29  0.44
```

That leaves out the coupling to shear waves along an axis of low symmetry.

The error bars are numerical, and rounded up. They leave out the functional's own error, which is usually the larger, and all effects of temperature.

```
Our DFT code, r²SCAN+rVV10, the stress and forces of a strained cell: 18 atoms (P4/nmm at rest), 7×7×2 k-points, 500 eV, 3 s (median of 12 runs) on one NVIDIA H100 GPU
Our DFT code, r²SCAN, ε∞ of a strained cell: 18 atoms (P4/nmm at rest), 5×5×1 k-points, 500 eV, 11 s (median of 12 runs) on one NVIDIA H100 GPU
Our DFT code, r²SCAN, ε∞ of a strained cell, from a finer mesh: 18 atoms (P4/nmm at rest), 7×7×2 k-points, 500 eV, 30 s (median of 2 runs) on one NVIDIA H100 GPU
```
